# The electronic structure of La2CeZn3Pb3Br21, state by state (part 1 of 2)

The nominal charges in La2CeZn3Pb3Br21 are La +3, Ce +3, Zn +2, Pb +2 and Br -1. A search with a learned interatomic potential found its low states, of which a few were chosen to stand for the rest. The states were relaxed in DFT (VASP 6.6.1, r²SCAN+rVV10, PAW, a cutoff of 600 eV, no spin-orbit coupling and no U), keeping their symmetry. They were picked by the potential's energies, as the lowest states of the close polymorphs and of some unlike ones, with samples of the orderings, so some low states are left out. The relaxations used a coarser k-mesh than the final energies and bands. Spins started parallel, so other magnetic orders weren't tried here. A structure is given by its space group, its conventional cell in Å and degrees, and one atom of each site, with its Wyckoff position and fractional coordinates. Wave vectors and meshes refer to the primitive cell that was calculated, which isn't always the one printed. An atom's neighbours are those within 1.2 times the distance of its nearest, with each distance scaled by the two atoms' covalent radii, and any within the sum of those radii.

D-a, an ordered state, assigned to no polymorph, has 30 atoms in the cell that was calculated.
Relaxed:
P1; a 6.722, b 7.784, c 20.608, α 97.9, β 95.8, γ 101.8
La 0.092 0.855 0.538
La 0.476 0.328 0.882
Ce 0.602 0.133 0.219
Zn 0.913 0.314 0.019
Zn 0.947 0.059 0.756
Zn 0.474 0.520 0.523
Pb 0.560 0.610 0.120
Pb 0.672 0.092 0.422
Pb 0.324 0.711 0.778
Br 0.772 0.039 0.568
Br 0.410 0.439 0.228
Br 0.364 0.954 0.307
Br 0.968 0.801 0.681
Br 0.337 0.891 0.108
Br 0.262 0.288 0.017
Br 0.251 0.606 0.904
Br 0.119 0.009 0.859
Br 0.823 0.491 0.525
Br 0.888 0.818 0.402
Br 0.670 0.070 0.951
Br 0.180 0.314 0.732
Br 0.599 0.083 0.763
Br 0.896 0.301 0.334
Br 0.343 0.679 0.443
Br 0.383 0.670 0.621
Br 0.279 0.210 0.497
Br 0.872 0.351 0.136
Br 0.799 0.573 0.987
Br 0.698 0.583 0.806
Br 0.862 0.877 0.205
La has 7 or 8 Br at 2.88–3.47 Å; Ce has 6 Br at 2.85–3.04 Å; Zn has 4 Br at 2.39–2.46 Å; Pb has 4 to 7 Br at 2.83–3.32 Å (uncounted ones from 3.42).
By those neighbours, no two La share an anion; no two Ce share an anion; no two Zn share an anion; no two Pb share an anion. All the bonds between cations and anions together form a three-dimensional network.
Volume 34.54 Å³/atom. Energy +46.3 meV/atom above DFT's lowest, where the learned potential had +47.5 above its own lowest of these.
On the final k-mesh, 4×3×1, the largest force is 0.030 eV/Å.
The gap is 1.19 eV, and direct to within 0.005 eV.
The valence top lies at Γ in the up spin, and is 100% Ce f. Its inverse masses along x, y and z are 0.01, 0.00 and 0.00 per electron mass.
The conduction bottom lies at Z in the up spin, and is 97% Ce f. Its inverse masses along x, y and z are 0.02, 0.02 and 0.00 per electron mass.
The net moment's size is 1.00 μB for the 30 atoms, with Ce 0.92 in the atoms' spheres.
The relaxation and the bands in r²SCAN+rVV10 took 54.28 CPU core-hours.

F1-1, one ordering of polymorph F1, has 60 atoms in the cell that was calculated.
Its relaxation, from the learned potential's structure, with the volume in Å³/atom, the pressure in GPa, the largest force in eV/Å and the energy in meV/atom above the last step's:
29.842 +0.72 0.241 +1.93
30.443 +0.20 0.240 +1.34
30.323 +0.01 0.025 0.00
Relaxed:
P1; a 10.506, b 12.203, c 15.747, α 67.8, β 77.7, γ 89.7
La 0.227 0.320 0.831
La 0.491 0.997 0.844
La 0.894 0.654 0.498
La 0.158 0.330 0.510
Ce 0.560 0.986 0.164
Ce 0.825 0.662 0.177
Zn 0.804 0.802 0.703
Zn 0.307 0.673 0.791
Zn 0.137 0.468 0.037
Zn 0.640 0.339 0.125
Zn 0.471 0.135 0.369
Zn 0.974 0.006 0.459
Pb 0.391 0.680 0.493
Pb 0.322 0.619 0.200
Pb 0.724 0.346 0.828
Pb 0.655 0.285 0.533
Pb 0.055 0.014 0.161
Pb 0.987 0.952 0.868
Br 0.769 0.082 0.795
Br 0.857 0.717 0.975
Br 0.611 0.777 0.820
Br 0.508 0.842 0.041
Br 0.007 0.882 0.710
Br 0.865 0.604 0.708
Br 0.946 0.245 0.900
Br 0.096 0.544 0.874
Br 0.493 0.269 0.741
Br 0.564 0.721 0.275
Br 0.695 0.459 0.961
Br 0.599 0.490 0.193
Br 0.362 0.792 0.628
Br 0.201 0.492 0.645
Br 0.100 0.748 0.130
Br 0.192 0.384 0.307
Br 0.944 0.445 0.153
Br 0.840 0.510 0.372
Br 0.340 0.549 0.042
Br 0.198 0.271 0.041
Br 0.281 0.915 0.231
Br 0.429 0.210 0.207
Br 0.824 0.934 0.076
Br 0.896 0.387 0.609
Br 0.029 0.126 0.295
Br 0.932 0.156 0.526
Br 0.437 0.502 0.820
Br 0.535 0.157 0.980
Br 0.436 0.416 0.461
Br 0.525 0.050 0.640
Br 0.279 0.111 0.486
Br 0.174 0.175 0.708
Br 0.674 0.215 0.375
Br 0.532 0.937 0.373
Br 0.613 0.579 0.566
Br 0.763 0.877 0.541
Br 0.159 0.603 0.407
Br 0.229 0.053 0.944
Br 0.104 0.836 0.487
Br 0.264 0.823 0.860
Br 0.769 0.168 0.154
Br 0.867 0.827 0.313
La has 8 Br at 2.94–3.51 Å; Ce has 7 or 8 Br at 2.91–3.29 Å; Zn has 4 Br at 2.36–2.51 Å; Pb has 6 or 7 Br at 2.88–3.45 Å (uncounted ones from 3.46).
By those neighbours, the La polyhedra share edges with one another and form isolated groups; the Ce polyhedra share edges with one another and form isolated groups; the Zn polyhedra share corners with one another and form isolated groups; the Pb polyhedra share edges with one another and form isolated groups. All the bonds between cations and anions together form a three-dimensional network.

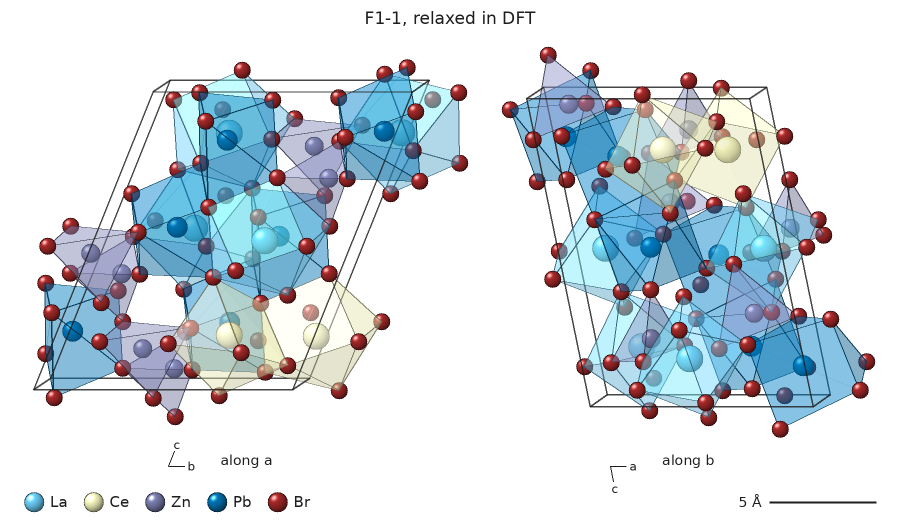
F1-1, relaxed in DFT, seen along a (left) and along b (right), with its conventional cell outlined. Polyhedra are drawn round La, Ce, Zn and Pb.

Volume 30.32 Å³/atom. Energy 0.0 meV/atom above DFT's lowest, where the learned potential had 0.0 above its own lowest of these.
On the final k-mesh, 3×2×2, the largest force is 0.041 eV/Å.
The gap is 0.95 eV, and direct.
The valence top lies at k = (0.333, 0.500, 0.000) in the calculated cell's axes in the up spin, and is 99% Ce f. Its inverse masses along x, y and z are 0.01, 0.01 and 0.01 per electron mass.
The conduction bottom lies at k = (0.333, 0.500, 0.000) in the calculated cell's axes in the up spin, and is 98% Ce f. Its inverse masses along x, y and z are 0.01, 0.04 and 0.01 per electron mass.
The net moment's size is 2.00 μB for the 60 atoms, with Ce 0.91 in the atoms' spheres.
The relaxation and the bands in r²SCAN+rVV10 took 14146 s on 60 CPU cores (Intel(R) Xeon(R) Processor), not counting earlier runs of it.
The bands nearest the valence top, in eV from it, for the up spin:
Γ: -1.61 -1.55 -1.50 -1.49 -1.48 -1.41 -0.14 0.00 0.96 0.97 1.00 1.11 1.13 1.17 1.64 1.75
X: -1.63 -1.60 -1.54 -1.54 -1.40 -1.40 -0.14 0.00 0.96 0.97 1.00 1.11 1.13 1.17 1.64 1.75
Y: -1.64 -1.58 -1.57 -1.52 -1.47 -1.46 -0.14 0.00 0.96 0.97 0.99 1.11 1.12 1.18 1.63 1.75
Z: -1.61 -1.57 -1.56 -1.51 -1.44 -1.43 -0.14 0.00 0.96 0.97 1.00 1.11 1.13 1.17 1.64 1.75
R_2: -1.62 -1.52 -1.51 -1.51 -1.42 -1.42 -0.14 0.00 0.95 0.97 0.99 1.11 1.12 1.18 1.63 1.75
T_2: -1.62 -1.58 -1.51 -1.48 -1.47 -1.46 -0.14 0.00 0.96 0.97 0.99 1.11 1.12 1.18 1.63 1.75
U_2: -1.66 -1.59 -1.52 -1.52 -1.47 -1.40 -0.14 0.00 0.96 0.97 1.00 1.11 1.13 1.17 1.64 1.75
V_2: -1.60 -1.59 -1.49 -1.48 -1.46 -1.40 -0.14 0.00 0.95 0.97 0.99 1.11 1.12 1.18 1.63 1.75
0.2 of the way from Γ to X: -1.61 -1.56 -1.51 -1.49 -1.48 -1.40 -0.14 0.00 0.96 0.97 1.00 1.11 1.13 1.17 1.64 1.75
0.4 of the way from Γ to X: -1.60 -1.58 -1.53 -1.49 -1.47 -1.40 -0.14 0.00 0.96 0.97 1.00 1.11 1.13 1.17 1.64 1.75
0.6 of the way from Γ to X: -1.61 -1.59 -1.56 -1.50 -1.44 -1.39 -0.14 0.00 0.96 0.97 1.00 1.11 1.13 1.17 1.64 1.75
0.8 of the way from Γ to X: -1.62 -1.59 -1.57 -1.52 -1.42 -1.39 -0.14 0.00 0.96 0.97 1.00 1.11 1.13 1.17 1.64 1.75
0.2 of the way from Y to Γ: -1.63 -1.60 -1.56 -1.51 -1.48 -1.44 -0.14 0.00 0.96 0.97 0.99 1.11 1.12 1.18 1.64 1.75
0.4 of the way from Y to Γ: -1.63 -1.60 -1.54 -1.51 -1.49 -1.42 -0.14 0.00 0.96 0.97 0.99 1.11 1.13 1.18 1.64 1.75
0.6 of the way from Y to Γ: -1.62 -1.58 -1.52 -1.51 -1.49 -1.41 -0.14 0.00 0.96 0.97 0.99 1.11 1.13 1.17 1.64 1.75
0.8 of the way from Y to Γ: -1.61 -1.56 -1.50 -1.49 -1.49 -1.40 -0.14 0.00 0.96 0.97 1.00 1.11 1.13 1.17 1.64 1.75
0.2 of the way from Γ to Z: -1.60 -1.56 -1.50 -1.49 -1.49 -1.41 -0.14 0.00 0.96 0.97 1.00 1.11 1.13 1.17 1.64 1.75
0.4 of the way from Γ to Z: -1.60 -1.57 -1.50 -1.49 -1.48 -1.41 -0.14 0.00 0.96 0.97 1.00 1.11 1.13 1.17 1.64 1.75
0.6 of the way from Γ to Z: -1.60 -1.59 -1.51 -1.50 -1.46 -1.41 -0.14 0.00 0.96 0.97 1.00 1.11 1.13 1.17 1.64 1.75
0.8 of the way from Γ to Z: -1.61 -1.59 -1.54 -1.51 -1.45 -1.42 -0.14 0.00 0.96 0.97 1.00 1.11 1.13 1.17 1.64 1.75
0.2 of the way from R_2 to Γ: -1.59 -1.55 -1.52 -1.50 -1.47 -1.39 -0.14 0.00 0.95 0.97 0.99 1.11 1.12 1.18 1.64 1.75
0.4 of the way from R_2 to Γ: -1.62 -1.59 -1.52 -1.52 -1.49 -1.38 -0.14 0.00 0.96 0.97 0.99 1.11 1.13 1.18 1.64 1.75
0.6 of the way from R_2 to Γ: -1.63 -1.60 -1.53 -1.52 -1.49 -1.39 -0.14 0.00 0.96 0.97 0.99 1.11 1.13 1.17 1.64 1.75
0.8 of the way from R_2 to Γ: -1.62 -1.57 -1.51 -1.50 -1.49 -1.40 -0.14 0.00 0.96 0.97 1.00 1.11 1.13 1.17 1.64 1.75
0.2 of the way from Γ to T_2: -1.60 -1.57 -1.51 -1.50 -1.49 -1.40 -0.14 0.00 0.96 0.97 1.00 1.11 1.13 1.17 1.64 1.75
0.4 of the way from Γ to T_2: -1.61 -1.58 -1.52 -1.51 -1.48 -1.39 -0.14 0.00 0.96 0.97 0.99 1.11 1.13 1.17 1.64 1.75
0.6 of the way from Γ to T_2: -1.60 -1.55 -1.54 -1.51 -1.48 -1.41 -0.14 0.00 0.96 0.97 0.99 1.11 1.12 1.18 1.64 1.75
0.8 of the way from Γ to T_2: -1.59 -1.59 -1.52 -1.50 -1.47 -1.44 -0.14 0.00 0.96 0.97 0.99 1.11 1.12 1.18 1.63 1.75
0.2 of the way from U_2 to Γ: -1.65 -1.59 -1.53 -1.50 -1.48 -1.40 -0.14 0.00 0.96 0.97 1.00 1.11 1.13 1.17 1.64 1.75
0.4 of the way from U_2 to Γ: -1.63 -1.58 -1.53 -1.50 -1.48 -1.40 -0.14 0.00 0.96 0.97 1.00 1.11 1.13 1.17 1.64 1.75
0.6 of the way from U_2 to Γ: -1.62 -1.57 -1.52 -1.50 -1.48 -1.40 -0.14 0.00 0.96 0.97 1.00 1.11 1.13 1.17 1.64 1.75
0.8 of the way from U_2 to Γ: -1.62 -1.56 -1.50 -1.49 -1.48 -1.40 -0.14 0.00 0.96 0.97 1.00 1.11 1.13 1.17 1.64 1.75
0.2 of the way from Γ to V_2: -1.60 -1.56 -1.51 -1.50 -1.48 -1.40 -0.14 0.00 0.96 0.97 1.00 1.11 1.13 1.17 1.64 1.75
0.4 of the way from Γ to V_2: -1.58 -1.58 -1.54 -1.52 -1.45 -1.40 -0.14 0.00 0.96 0.97 1.00 1.11 1.13 1.17 1.64 1.75
0.6 of the way from Γ to V_2: -1.60 -1.57 -1.53 -1.52 -1.42 -1.42 -0.14 0.00 0.96 0.97 0.99 1.11 1.13 1.17 1.64 1.75
0.8 of the way from Γ to V_2: -1.59 -1.58 -1.52 -1.48 -1.45 -1.40 -0.14 0.00 0.95 0.97 0.99 1.11 1.12 1.18 1.64 1.75
The bands nearest the valence top, in eV from it, for the down spin:
Γ: -1.69 -1.61 -1.61 -1.55 -1.50 -1.49 -1.48 -1.41 1.78 1.83 1.84 1.85 1.86 1.88 1.96 1.97
X: -1.65 -1.64 -1.63 -1.60 -1.54 -1.54 -1.40 -1.40 1.78 1.83 1.84 1.84 1.87 1.88 1.95 1.97
Y: -1.66 -1.66 -1.64 -1.57 -1.57 -1.52 -1.47 -1.46 1.77 1.82 1.84 1.85 1.87 1.88 1.95 1.97
Z: -1.65 -1.62 -1.61 -1.57 -1.56 -1.51 -1.44 -1.43 1.79 1.83 1.84 1.84 1.86 1.88 1.96 1.97
R_2: -1.64 -1.63 -1.62 -1.52 -1.51 -1.51 -1.42 -1.42 1.77 1.82 1.83 1.85 1.87 1.89 1.94 1.97
T_2: -1.69 -1.62 -1.62 -1.58 -1.51 -1.47 -1.47 -1.46 1.77 1.82 1.84 1.85 1.87 1.88 1.95 1.97
U_2: -1.67 -1.67 -1.66 -1.59 -1.52 -1.52 -1.47 -1.40 1.78 1.83 1.84 1.84 1.87 1.88 1.95 1.97
V_2: -1.72 -1.68 -1.60 -1.59 -1.49 -1.48 -1.46 -1.40 1.77 1.82 1.83 1.84 1.87 1.89 1.94 1.97
0.2 of the way from Γ to X: -1.67 -1.63 -1.61 -1.56 -1.51 -1.49 -1.48 -1.40 1.78 1.83 1.84 1.84 1.86 1.88 1.96 1.97
0.4 of the way from Γ to X: -1.65 -1.64 -1.60 -1.58 -1.53 -1.49 -1.47 -1.40 1.78 1.83 1.84 1.84 1.86 1.88 1.95 1.97
0.6 of the way from Γ to X: -1.65 -1.64 -1.61 -1.59 -1.56 -1.50 -1.44 -1.39 1.78 1.83 1.84 1.84 1.87 1.88 1.95 1.97
0.8 of the way from Γ to X: -1.65 -1.64 -1.62 -1.59 -1.57 -1.52 -1.42 -1.39 1.78 1.83 1.84 1.84 1.87 1.88 1.95 1.97
0.2 of the way from Y to Γ: -1.66 -1.64 -1.63 -1.60 -1.56 -1.51 -1.48 -1.44 1.78 1.82 1.84 1.85 1.87 1.88 1.95 1.97
0.4 of the way from Y to Γ: -1.65 -1.63 -1.63 -1.60 -1.54 -1.51 -1.49 -1.42 1.78 1.82 1.84 1.85 1.86 1.88 1.95 1.97
0.6 of the way from Y to Γ: -1.66 -1.63 -1.62 -1.58 -1.52 -1.51 -1.49 -1.41 1.78 1.82 1.84 1.85 1.86 1.88 1.95 1.97
0.8 of the way from Y to Γ: -1.68 -1.62 -1.61 -1.56 -1.50 -1.49 -1.49 -1.40 1.78 1.83 1.84 1.84 1.86 1.88 1.95 1.97
0.2 of the way from Γ to Z: -1.68 -1.63 -1.60 -1.56 -1.50 -1.49 -1.48 -1.41 1.78 1.83 1.84 1.85 1.86 1.88 1.96 1.97
0.4 of the way from Γ to Z: -1.67 -1.65 -1.60 -1.57 -1.50 -1.49 -1.48 -1.41 1.78 1.83 1.84 1.84 1.86 1.88 1.96 1.97
0.6 of the way from Γ to Z: -1.65 -1.64 -1.60 -1.60 -1.51 -1.50 -1.46 -1.41 1.79 1.83 1.84 1.84 1.86 1.88 1.96 1.97
0.8 of the way from Γ to Z: -1.64 -1.62 -1.61 -1.59 -1.53 -1.51 -1.45 -1.42 1.79 1.83 1.84 1.84 1.86 1.88 1.96 1.97
0.2 of the way from R_2 to Γ: -1.66 -1.65 -1.59 -1.55 -1.52 -1.50 -1.47 -1.39 1.77 1.82 1.83 1.84 1.87 1.89 1.94 1.97
0.4 of the way from R_2 to Γ: -1.66 -1.64 -1.62 -1.59 -1.52 -1.52 -1.49 -1.38 1.78 1.82 1.83 1.84 1.87 1.89 1.95 1.97
0.6 of the way from R_2 to Γ: -1.65 -1.64 -1.63 -1.60 -1.53 -1.52 -1.49 -1.39 1.78 1.82 1.84 1.84 1.87 1.88 1.95 1.97
0.8 of the way from R_2 to Γ: -1.66 -1.63 -1.62 -1.57 -1.51 -1.50 -1.48 -1.40 1.78 1.83 1.84 1.84 1.86 1.88 1.95 1.97
0.2 of the way from Γ to T_2: -1.66 -1.62 -1.60 -1.57 -1.51 -1.50 -1.49 -1.40 1.78 1.83 1.84 1.84 1.86 1.88 1.95 1.97
0.4 of the way from Γ to T_2: -1.63 -1.62 -1.61 -1.58 -1.52 -1.51 -1.48 -1.39 1.78 1.82 1.84 1.84 1.86 1.88 1.95 1.97
0.6 of the way from Γ to T_2: -1.65 -1.63 -1.61 -1.55 -1.54 -1.51 -1.48 -1.41 1.78 1.82 1.84 1.84 1.86 1.88 1.95 1.97
0.8 of the way from Γ to T_2: -1.67 -1.62 -1.59 -1.59 -1.52 -1.50 -1.47 -1.44 1.77 1.82 1.84 1.84 1.86 1.88 1.95 1.97
0.2 of the way from U_2 to Γ: -1.67 -1.67 -1.65 -1.59 -1.53 -1.50 -1.47 -1.40 1.78 1.83 1.84 1.84 1.87 1.88 1.95 1.97
0.4 of the way from U_2 to Γ: -1.67 -1.66 -1.63 -1.58 -1.53 -1.50 -1.48 -1.40 1.78 1.83 1.84 1.84 1.87 1.88 1.95 1.97
0.6 of the way from U_2 to Γ: -1.68 -1.64 -1.62 -1.57 -1.52 -1.50 -1.48 -1.40 1.78 1.83 1.84 1.84 1.86 1.88 1.95 1.97
0.8 of the way from U_2 to Γ: -1.68 -1.62 -1.62 -1.56 -1.50 -1.49 -1.48 -1.40 1.78 1.83 1.84 1.84 1.86 1.88 1.96 1.97
0.2 of the way from Γ to V_2: -1.66 -1.62 -1.60 -1.56 -1.51 -1.50 -1.48 -1.40 1.78 1.83 1.84 1.84 1.86 1.88 1.95 1.97
0.4 of the way from Γ to V_2: -1.64 -1.61 -1.58 -1.58 -1.54 -1.52 -1.45 -1.40 1.78 1.82 1.84 1.84 1.86 1.88 1.95 1.97
0.6 of the way from Γ to V_2: -1.65 -1.63 -1.60 -1.57 -1.53 -1.52 -1.42 -1.42 1.78 1.82 1.84 1.84 1.87 1.88 1.95 1.97
0.8 of the way from Γ to V_2: -1.69 -1.67 -1.59 -1.58 -1.52 -1.48 -1.45 -1.40 1.77 1.82 1.83 1.84 1.87 1.89 1.94 1.97
The density of states per eV and atom, smeared by 0.1 eV, against the energy in eV from the valence top. An orbital's share counts only what lies in the atoms' spheres. Energies with no states are left out. Columns: total, Zn s, Zn d, Br p, Br d, La d, La f, Ce d, Ce f, Pb p, up, down.
-7.4: 0.18 0.00 0.16 0.01 0.00 0.00 0.00 0.00 0.00 0.00 0.09 0.09
-7.2: 2.18 0.00 1.97 0.07 0.00 0.00 0.00 0.00 0.00 0.00 1.09 1.09
-7.0: 2.45 0.00 2.27 0.05 0.00 0.00 0.00 0.00 0.00 0.00 1.23 1.23
-6.8: 0.20 0.00 0.19 0.00 0.00 0.00 0.00 0.00 0.00 0.00 0.10 0.10
-5.8: 0.09 0.02 0.00 0.03 0.00 0.00 0.00 0.00 0.00 0.00 0.05 0.05
-5.6: 0.53 0.09 0.01 0.19 0.00 0.00 0.00 0.00 0.00 0.00 0.27 0.27
-5.4: 0.36 0.06 0.01 0.13 0.00 0.00 0.00 0.00 0.00 0.00 0.18 0.18
-5.2: 0.01 0.00 0.00 0.00 0.00 0.00 0.00 0.00 0.00 0.00 0.01 0.01
-4.8: 0.09 0.00 0.00 0.04 0.00 0.00 0.00 0.00 0.00 0.00 0.04 0.04
-4.6: 0.60 0.00 0.01 0.26 0.00 0.00 0.00 0.00 0.00 0.01 0.30 0.30
-4.4: 0.87 0.00 0.01 0.39 0.00 0.01 0.00 0.00 0.00 0.02 0.44 0.44
-4.2: 1.09 0.00 0.01 0.50 0.00 0.01 0.00 0.00 0.00 0.02 0.55 0.55
-4.0: 1.10 0.00 0.01 0.51 0.00 0.01 0.00 0.00 0.00 0.02 0.55 0.55
-3.8: 1.06 0.00 0.02 0.50 0.00 0.01 0.00 0.00 0.00 0.02 0.53 0.53
-3.6: 0.98 0.00 0.01 0.48 0.00 0.01 0.00 0.00 0.00 0.01 0.49 0.49
-3.4: 1.09 0.00 0.02 0.55 0.00 0.01 0.00 0.01 0.00 0.01 0.54 0.54
-3.2: 1.19 0.00 0.02 0.62 0.00 0.01 0.00 0.01 0.00 0.01 0.60 0.60
-3.0: 1.30 0.00 0.02 0.69 0.00 0.01 0.00 0.01 0.00 0.01 0.65 0.65
-2.8: 1.43 0.00 0.02 0.79 0.00 0.01 0.00 0.01 0.00 0.01 0.72 0.72
-2.6: 1.58 0.00 0.02 0.89 0.00 0.01 0.00 0.01 0.00 0.01 0.79 0.79
-2.4: 1.59 0.00 0.02 0.92 0.00 0.01 0.00 0.00 0.00 0.01 0.80 0.80
-2.2: 1.53 0.00 0.02 0.91 0.00 0.01 0.00 0.00 0.00 0.01 0.76 0.77
-2.0: 1.49 0.00 0.02 0.90 0.00 0.00 0.00 0.00 0.00 0.01 0.74 0.74
-1.8: 1.46 0.00 0.02 0.90 0.00 0.00 0.00 0.00 0.00 0.01 0.73 0.73
-1.6: 1.08 0.00 0.01 0.67 0.00 0.00 0.00 0.00 0.00 0.01 0.54 0.54
-1.4: 0.43 0.00 0.00 0.27 0.00 0.00 0.00 0.00 0.00 0.00 0.22 0.22
-1.2: 0.02 0.00 0.00 0.01 0.00 0.00 0.00 0.00 0.00 0.00 0.01 0.01
-0.2: 0.07 0.00 0.00 0.00 0.00 0.00 0.00 0.00 0.06 0.00 0.07 0.00
0.0: 0.09 0.00 0.00 0.00 0.00 0.00 0.00 0.00 0.09 0.00 0.09 0.00
0.2: 0.01 0.00 0.00 0.00 0.00 0.00 0.00 0.00 0.01 0.00 0.01 0.00
0.8: 0.05 0.00 0.00 0.00 0.00 0.00 0.00 0.00 0.04 0.00 0.05 0.00
1.0: 0.27 0.00 0.00 0.00 0.00 0.00 0.00 0.00 0.25 0.00 0.27 0.00
1.2: 0.18 0.00 0.00 0.00 0.00 0.00 0.00 0.00 0.17 0.00 0.18 0.00
1.4: 0.01 0.00 0.00 0.00 0.00 0.00 0.00 0.00 0.01 0.00 0.01 0.00
1.6: 0.13 0.00 0.00 0.00 0.00 0.00 0.00 0.00 0.12 0.00 0.10 0.03
1.8: 0.72 0.00 0.00 0.01 0.00 0.00 0.00 0.00 0.67 0.00 0.30 0.42
2.0: 0.69 0.00 0.00 0.01 0.00 0.00 0.08 0.00 0.54 0.00 0.14 0.54
2.2: 1.89 0.01 0.00 0.02 0.01 0.02 1.56 0.00 0.06 0.03 0.92 0.97
2.4: 2.58 0.01 0.00 0.03 0.01 0.03 2.18 0.01 0.01 0.05 1.30 1.28
2.6: 0.87 0.02 0.00 0.04 0.01 0.05 0.36 0.02 0.01 0.09 0.44 0.43
2.8: 0.80 0.02 0.00 0.06 0.02 0.06 0.07 0.03 0.06 0.14 0.38 0.42
3.0: 0.81 0.02 0.00 0.07 0.02 0.08 0.04 0.04 0.08 0.13 0.37 0.44
3.2: 0.72 0.02 0.00 0.07 0.02 0.09 0.02 0.04 0.02 0.12 0.35 0.37
3.4: 0.67 0.03 0.00 0.07 0.02 0.09 0.02 0.05 0.00 0.09 0.33 0.34
3.6: 0.64 0.03 0.00 0.08 0.02 0.09 0.01 0.05 0.00 0.07 0.32 0.31
3.8: 0.76 0.03 0.00 0.10 0.02 0.13 0.01 0.06 0.00 0.07 0.39 0.37
4.0: 0.86 0.04 0.00 0.12 0.03 0.16 0.01 0.07 0.00 0.08 0.43 0.43
4.2: 0.70 0.03 0.00 0.10 0.02 0.13 0.01 0.07 0.00 0.05 0.34 0.36
4.4: 0.67 0.02 0.00 0.10 0.02 0.14 0.01 0.07 0.00 0.04 0.33 0.34
4.6: 0.55 0.02 0.00 0.08 0.02 0.12 0.00 0.06 0.00 0.03 0.26 0.29
4.8: 0.39 0.01 0.00 0.05 0.01 0.09 0.00 0.05 0.00 0.02 0.18 0.21
5.0: 0.39 0.00 0.00 0.05 0.02 0.10 0.00 0.05 0.00 0.01 0.19 0.20
5.2: 0.44 0.00 0.00 0.05 0.02 0.11 0.00 0.06 0.00 0.02 0.22 0.22
5.4: 0.24 0.00 0.00 0.03 0.01 0.02 0.00 0.01 0.00 0.01 0.12 0.12
5.6: 0.24 0.00 0.00 0.03 0.01 0.01 0.00 0.00 0.00 0.00 0.12 0.12
5.8: 0.14 0.00 0.00 0.02 0.01 0.00 0.00 0.00 0.00 0.00 0.07 0.07
6.0: 0.39 0.01 0.00 0.04 0.03 0.01 0.00 0.01 0.00 0.01 0.20 0.19
6.2: 0.45 0.00 0.00 0.04 0.03 0.01 0.00 0.01 0.00 0.01 0.22 0.22
6.4: 0.46 0.00 0.00 0.04 0.03 0.01 0.00 0.00 0.00 0.01 0.23 0.23
6.6: 0.46 0.00 0.00 0.04 0.04 0.01 0.00 0.00 0.00 0.01 0.23 0.23
6.8: 0.55 0.00 0.00 0.05 0.04 0.01 0.00 0.01 0.00 0.01 0.28 0.27
7.0: 0.66 0.00 0.00 0.06 0.06 0.01 0.00 0.01 0.00 0.01 0.33 0.33
7.2: 0.60 0.00 0.00 0.05 0.05 0.01 0.00 0.00 0.00 0.01 0.30 0.30

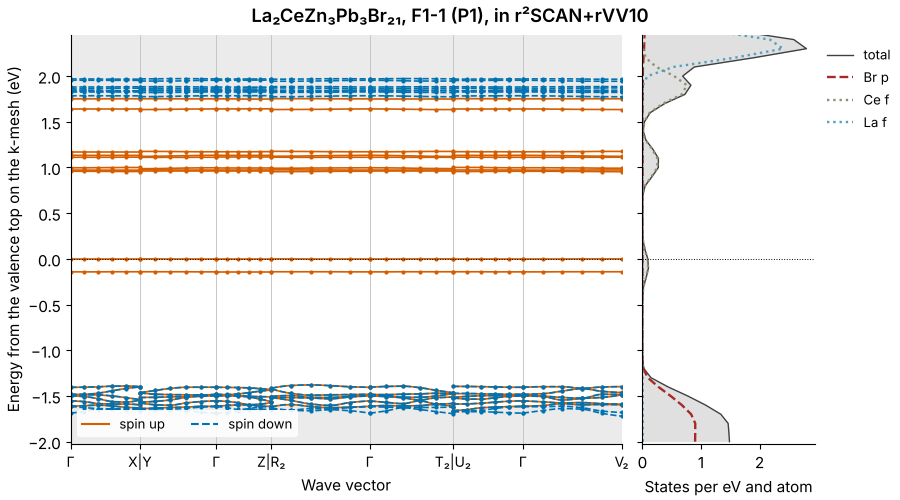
Bands and density of states of F1-1, in its cell of 60 atoms. The gap is 0.95 eV and direct. The valence top lies at k = (0.33, 0.50, 0.00) in the calculated cell's axes with most weight on Ce f, and the conduction bottom at k = (0.33, 0.50, 0.00) in the calculated cell's axes with most on Ce f. Dots are calculated levels and lines join them in order of energy; only 16 bands round the valence top were kept for each spin, and any others lie in the grey areas.

F1-176, an ordering of polymorph F1, has 60 atoms in the cell that was calculated.
Relaxed:
P1; a 10.457, b 12.189, c 15.805, α 67.4, β 77.6, γ 89.4
La 0.896 0.657 0.499
La 0.161 0.330 0.509
La 0.663 0.298 0.539
La 0.000 0.972 0.871
Ce 0.556 0.986 0.163
Ce 0.824 0.662 0.174
Zn 0.802 0.798 0.708
Zn 0.299 0.670 0.793
Zn 0.137 0.468 0.036
Zn 0.641 0.338 0.125
Zn 0.473 0.134 0.370
Zn 0.966 0.005 0.458
Pb 0.235 0.324 0.836
Pb 0.494 0.988 0.837
Pb 0.380 0.681 0.495
Pb 0.329 0.625 0.196
Pb 0.718 0.339 0.834
Pb 0.054 0.023 0.158
Br 0.771 0.080 0.797
Br 0.869 0.727 0.971
Br 0.607 0.770 0.822
Br 0.511 0.843 0.045
Br 0.001 0.886 0.712
Br 0.865 0.602 0.708
Br 0.948 0.229 0.896
Br 0.091 0.541 0.876
Br 0.506 0.275 0.730
Br 0.567 0.720 0.277
Br 0.705 0.459 0.962
Br 0.599 0.492 0.190
Br 0.359 0.791 0.628
Br 0.198 0.483 0.640
Br 0.097 0.745 0.134
Br 0.194 0.385 0.308
Br 0.942 0.445 0.153
Br 0.840 0.503 0.374
Br 0.340 0.552 0.041
Br 0.198 0.269 0.048
Br 0.277 0.916 0.233
Br 0.430 0.212 0.209
Br 0.829 0.936 0.073
Br 0.888 0.383 0.610
Br 0.026 0.129 0.297
Br 0.925 0.159 0.526
Br 0.443 0.509 0.819
Br 0.525 0.163 0.984
Br 0.442 0.415 0.457
Br 0.542 0.057 0.629
Br 0.278 0.110 0.486
Br 0.176 0.160 0.704
Br 0.673 0.221 0.377
Br 0.532 0.938 0.373
Br 0.615 0.572 0.559
Br 0.760 0.874 0.543
Br 0.157 0.604 0.405
Br 0.211 0.043 0.951
Br 0.104 0.838 0.489
Br 0.251 0.822 0.858
Br 0.770 0.164 0.155
Br 0.868 0.824 0.315
La has 7 or 8 Br at 2.89–3.35 Å; Ce has 7 or 8 Br at 2.89–3.31 Å; Zn has 4 Br at 2.35–2.54 Å; Pb has 7 or 8 Br at 2.87–3.54 Å (uncounted ones from 3.53).
By those neighbours, the La polyhedra share corners and edges with one another and form chains; the Ce polyhedra share edges with one another and form isolated groups; the Zn polyhedra share corners with one another and form isolated groups; the Pb polyhedra share corners and edges with one another and form sheets. All the bonds between cations and anions together form a three-dimensional network.
Volume 30.18 Å³/atom. Energy +4.6 meV/atom above DFT's lowest, where the learned potential had +6.1 above its own lowest of these.
On the final k-mesh, 3×2×2, the largest force is 0.018 eV/Å.
The gap is 1.07 eV, and direct to within 0.005 eV.
The valence top lies at k = (0.333, 0.000, 0.500) in the calculated cell's axes in the up spin, and is 98% Ce f. Its inverse masses along x, y and z are -0.01, 0.00 and 0.00 per electron mass.
The conduction bottom lies at k = (0.000, 0.000, 0.500) in the calculated cell's axes in the up spin, and is 98% Ce f. Its inverse masses along x, y and z are 0.06, 0.03 and 0.01 per electron mass.
The net moment's size is 2.00 μB for the 60 atoms, with Ce 0.92 in the atoms' spheres.
The relaxation and the bands in r²SCAN+rVV10 took 27420 s on 60 CPU cores (Intel(R) Xeon(R) Processor), not counting earlier runs of it.

F1-20, an ordering of polymorph F1, has 60 atoms in the cell that was calculated.
Its relaxation, from the learned potential's structure, with the volume in Å³/atom, the pressure in GPa, the largest force in eV/Å and the energy in meV/atom above the last step's:
29.760 +0.73 0.243 +1.91
30.359 +0.19 0.240 +1.24
30.262 0.00 0.036 0.00
Relaxed:
P1; a 10.474, b 12.209, c 15.787, α 67.5, β 77.6, γ 89.6
La 0.486 0.999 0.843
La 0.155 0.331 0.510
La 0.559 0.988 0.164
La 0.826 0.663 0.178
Ce 0.889 0.653 0.498
Ce 0.999 0.973 0.868
Zn 0.801 0.800 0.706
Zn 0.303 0.672 0.791
Zn 0.138 0.467 0.038
Zn 0.645 0.340 0.124
Zn 0.472 0.135 0.369
Zn 0.971 0.004 0.462
Pb 0.237 0.332 0.834
Pb 0.381 0.676 0.496
Pb 0.322 0.617 0.201
Pb 0.724 0.345 0.827
Pb 0.651 0.285 0.534
Pb 0.054 0.022 0.163
Br 0.770 0.076 0.796
Br 0.874 0.729 0.970
Br 0.609 0.778 0.823
Br 0.508 0.844 0.040
Br 0.002 0.883 0.715
Br 0.865 0.604 0.707
Br 0.948 0.229 0.892
Br 0.094 0.545 0.876
Br 0.497 0.268 0.739
Br 0.564 0.722 0.275
Br 0.707 0.458 0.960
Br 0.600 0.493 0.189
Br 0.354 0.792 0.628
Br 0.200 0.483 0.643
Br 0.103 0.748 0.131
Br 0.188 0.385 0.307
Br 0.943 0.445 0.153
Br 0.840 0.509 0.374
Br 0.340 0.552 0.042
Br 0.198 0.269 0.048
Br 0.278 0.916 0.232
Br 0.433 0.214 0.205
Br 0.831 0.938 0.070
Br 0.892 0.386 0.610
Br 0.027 0.127 0.299
Br 0.928 0.155 0.529
Br 0.444 0.511 0.820
Br 0.529 0.158 0.978
Br 0.435 0.417 0.457
Br 0.524 0.048 0.641
Br 0.276 0.112 0.483
Br 0.173 0.157 0.704
Br 0.674 0.216 0.375
Br 0.530 0.937 0.374
Br 0.611 0.581 0.564
Br 0.760 0.875 0.543
Br 0.154 0.604 0.406
Br 0.217 0.046 0.946
Br 0.099 0.833 0.489
Br 0.256 0.826 0.859
Br 0.773 0.167 0.152
Br 0.866 0.825 0.313
La has 8 Br at 2.92–3.50 Å; Ce has 8 Br at 2.90–3.31 Å; Zn has 4 Br at 2.35–2.51 Å; Pb has 6 or 7 Br at 2.86–3.47 Å (uncounted ones from 3.51).
By those neighbours, the La polyhedra share edges with one another and form isolated groups; no two Ce share an anion; the Zn polyhedra share corners with one another and form isolated groups; the Pb polyhedra share corners and edges with one another and form chains. All the bonds between cations and anions together form a three-dimensional network.

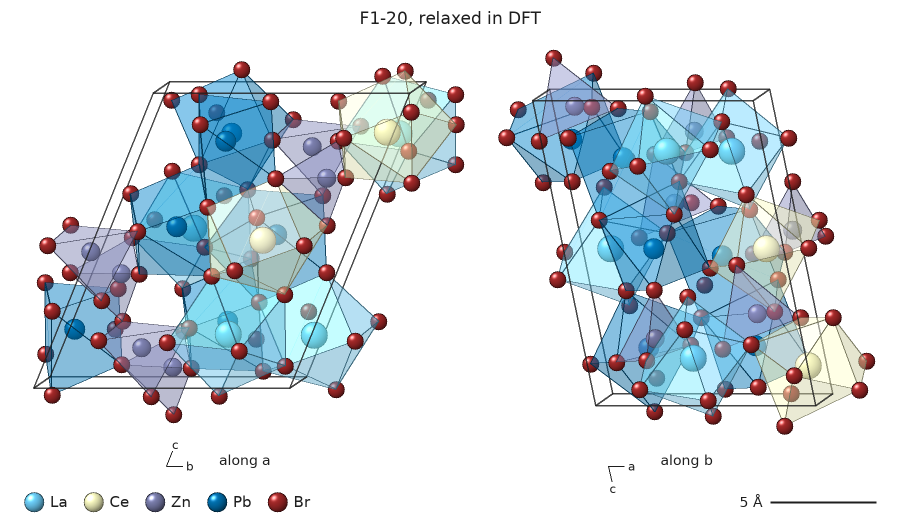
F1-20, relaxed in DFT, seen along a (left) and along b (right), with its conventional cell outlined. Polyhedra are drawn round La, Ce, Zn and Pb.

Volume 30.26 Å³/atom. Energy +2.2 meV/atom above DFT's lowest, where the learned potential had +2.9 above its own lowest of these.
On the final k-mesh, 3×2×2, the largest force is 0.048 eV/Å.
The gap is 0.97 eV, and direct to within rounding.
The valence top lies at k = (0.000, 0.500, 0.000) in the calculated cell's axes in the up spin, and is 99% Ce f. Its inverse masses along x, y and z are 0.00, 0.00 and 0.00 per electron mass.
The conduction bottom lies at k = (0.000, 0.500, 0.500) in the calculated cell's axes in the up spin, and is 98% Ce f. Its inverse masses along x, y and z are 0.02, 0.00 and 0.00 per electron mass.
The net moment's size is 2.00 μB for the 60 atoms, with Ce 0.91 in the atoms' spheres.
The relaxation and the bands in r²SCAN+rVV10 took 11368 s on 60 CPU cores (Intel(R) Xeon(R) Processor), not counting earlier runs of it.
The density of states per eV and atom, smeared by 0.1 eV, against the energy in eV from the valence top. An orbital's share counts only what lies in the atoms' spheres. Energies with no states are left out. Columns: total, Zn s, Zn d, Br p, La d, La f, Ce d, Ce f, Pb s, Pb p, up, down.
-8.0: 0.17 0.00 0.00 0.01 0.00 0.00 0.00 0.00 0.10 0.00 0.09 0.09
-7.8: 0.01 0.00 0.00 0.00 0.00 0.00 0.00 0.00 0.01 0.00 0.01 0.01
-7.4: 0.01 0.00 0.00 0.00 0.00 0.00 0.00 0.00 0.00 0.00 0.00 0.00
-7.2: 0.47 0.00 0.42 0.02 0.00 0.00 0.00 0.00 0.00 0.00 0.24 0.24
-7.0: 2.64 0.00 2.40 0.08 0.00 0.00 0.00 0.00 0.01 0.00 1.32 1.32
-6.8: 1.78 0.00 1.66 0.03 0.00 0.00 0.00 0.00 0.00 0.00 0.89 0.89
-6.6: 0.10 0.00 0.09 0.00 0.00 0.00 0.00 0.00 0.00 0.00 0.05 0.05
-5.6: 0.18 0.03 0.00 0.07 0.00 0.00 0.00 0.00 0.00 0.00 0.09 0.09
-5.4: 0.57 0.09 0.02 0.21 0.00 0.00 0.00 0.00 0.00 0.00 0.29 0.29
-5.2: 0.23 0.04 0.01 0.08 0.00 0.00 0.00 0.00 0.00 0.00 0.12 0.12
-5.0: 0.01 0.00 0.00 0.00 0.00 0.00 0.00 0.00 0.00 0.00 0.00 0.00
-4.8: 0.01 0.00 0.00 0.00 0.00 0.00 0.00 0.00 0.00 0.00 0.00 0.00
-4.6: 0.28 0.00 0.00 0.12 0.00 0.00 0.00 0.00 0.00 0.01 0.14 0.14
-4.4: 0.77 0.00 0.01 0.34 0.01 0.00 0.00 0.00 0.00 0.02 0.38 0.38
-4.2: 0.93 0.00 0.01 0.41 0.01 0.00 0.00 0.00 0.00 0.02 0.46 0.46
-4.0: 1.03 0.00 0.01 0.47 0.01 0.00 0.00 0.00 0.00 0.02 0.52 0.52
-3.8: 1.07 0.00 0.01 0.50 0.01 0.00 0.00 0.00 0.00 0.02 0.53 0.53
-3.6: 1.06 0.00 0.01 0.51 0.01 0.00 0.01 0.00 0.00 0.01 0.53 0.53
-3.4: 1.04 0.00 0.01 0.51 0.01 0.00 0.01 0.00 0.00 0.01 0.52 0.52
-3.2: 1.12 0.00 0.02 0.57 0.01 0.00 0.01 0.00 0.00 0.01 0.56 0.56
-3.0: 1.22 0.00 0.02 0.64 0.01 0.00 0.01 0.00 0.01 0.01 0.61 0.61
-2.8: 1.31 0.00 0.02 0.70 0.01 0.00 0.01 0.00 0.01 0.01 0.65 0.65
-2.6: 1.42 0.00 0.02 0.78 0.01 0.00 0.01 0.00 0.01 0.01 0.71 0.71
-2.4: 1.52 0.00 0.02 0.86 0.01 0.00 0.00 0.00 0.01 0.01 0.76 0.76
-2.2: 1.58 0.00 0.02 0.92 0.01 0.00 0.00 0.00 0.01 0.01 0.79 0.79
-2.0: 1.54 0.00 0.02 0.92 0.01 0.00 0.00 0.00 0.02 0.01 0.77 0.77
-1.8: 1.47 0.00 0.02 0.89 0.00 0.00 0.00 0.00 0.02 0.01 0.73 0.73
-1.6: 1.40 0.00 0.02 0.86 0.00 0.00 0.00 0.00 0.03 0.01 0.70 0.70
-1.4: 1.01 0.00 0.01 0.63 0.00 0.00 0.00 0.00 0.03 0.01 0.50 0.50
-1.2: 0.24 0.00 0.00 0.15 0.00 0.00 0.00 0.00 0.01 0.00 0.12 0.12
-1.0: 0.01 0.00 0.00 0.00 0.00 0.00 0.00 0.00 0.00 0.00 0.00 0.00
-0.2: 0.06 0.00 0.00 0.00 0.00 0.00 0.00 0.06 0.00 0.00 0.06 0.00
0.0: 0.10 0.00 0.00 0.00 0.00 0.00 0.00 0.09 0.00 0.00 0.10 0.00
0.2: 0.01 0.00 0.00 0.00 0.00 0.00 0.00 0.01 0.00 0.00 0.01 0.00
0.8: 0.03 0.00 0.00 0.00 0.00 0.00 0.00 0.03 0.00 0.00 0.03 0.00
1.0: 0.29 0.00 0.00 0.00 0.00 0.00 0.00 0.28 0.00 0.00 0.29 0.00
1.2: 0.17 0.00 0.00 0.00 0.00 0.00 0.00 0.16 0.00 0.00 0.17 0.00
1.6: 0.10 0.00 0.00 0.00 0.00 0.00 0.00 0.09 0.00 0.00 0.08 0.02
1.8: 0.71 0.00 0.00 0.00 0.00 0.00 0.00 0.66 0.00 0.00 0.31 0.40
2.0: 0.65 0.00 0.00 0.01 0.00 0.01 0.00 0.60 0.00 0.00 0.10 0.55
2.2: 0.50 0.00 0.00 0.00 0.00 0.39 0.00 0.04 0.00 0.01 0.23 0.27
2.4: 2.60 0.01 0.00 0.02 0.02 2.25 0.01 0.01 0.00 0.03 1.30 1.29
2.6: 1.81 0.01 0.00 0.03 0.03 1.43 0.01 0.01 0.00 0.05 0.91 0.90
2.8: 0.76 0.02 0.00 0.05 0.05 0.12 0.03 0.06 0.00 0.12 0.36 0.40
3.0: 0.83 0.02 0.00 0.06 0.08 0.04 0.04 0.09 0.00 0.13 0.38 0.45
3.2: 0.73 0.02 0.00 0.07 0.09 0.03 0.05 0.02 0.00 0.11 0.35 0.38
3.4: 0.73 0.03 0.00 0.07 0.10 0.02 0.05 0.00 0.00 0.10 0.36 0.37

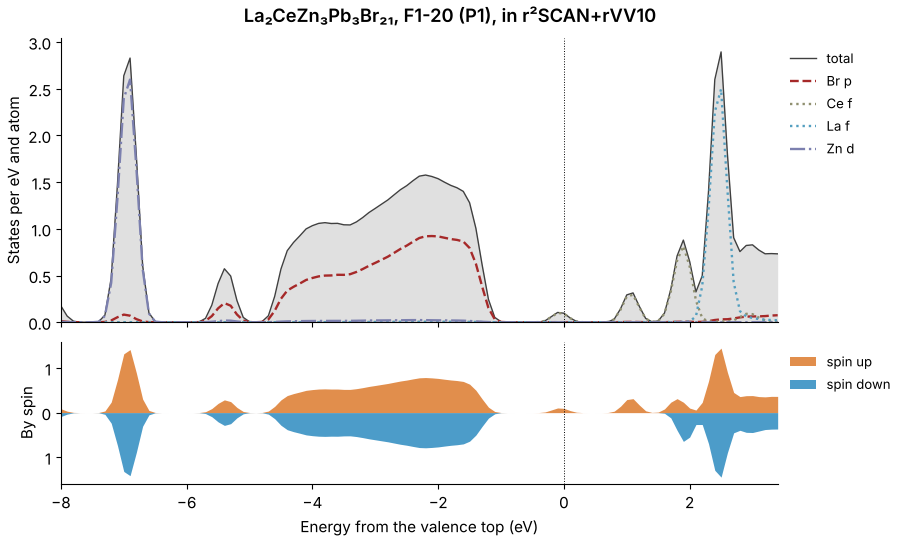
Density of states of F1-20, smeared by 0.1 eV. The gap on the k-mesh is 0.97 eV. The valence top has most weight on Ce f, and the conduction bottom on Ce f. No bands along a path were calculated for this cell of 60 atoms.

F1-512, an ordering of polymorph F1, has 60 atoms in the cell that was calculated.
The relaxation didn't finish. Its last structure:
P1; a 10.427, b 12.215, c 15.793, α 112.7, β 101.9, γ 90.7
La 0.897 0.845 0.501
La 0.816 0.162 0.827
La 0.665 0.164 0.460
La 0.043 0.835 0.856
Ce 0.493 0.154 0.153
Ce 0.164 0.159 0.488
Zn 0.805 0.495 0.295
Zn 0.317 0.533 0.205
Zn 0.133 0.495 0.963
Zn 0.649 0.537 0.872
Zn 0.471 0.496 0.629
Zn 0.970 0.537 0.543
Pb 0.224 0.840 0.170
Pb 0.549 0.846 0.833
Pb 0.382 0.818 0.506
Pb 0.325 0.182 0.802
Pb 0.717 0.822 0.165
Pb 0.995 0.182 0.137
Br 0.770 0.126 0.207
Br 0.859 0.311 0.028
Br 0.611 0.400 0.180
Br 0.509 0.127 0.963
Br 0.010 0.412 0.294
Br 0.863 0.690 0.293
Br 0.944 0.858 0.098
Br 0.100 0.577 0.126
Br 0.502 0.997 0.269
Br 0.557 0.006 0.722
Br 0.700 0.578 0.034
Br 0.596 0.318 0.804
Br 0.366 0.578 0.370
Br 0.194 0.872 0.361
Br 0.095 0.116 0.868
Br 0.194 0.306 0.688
Br 0.944 0.398 0.843
Br 0.838 0.121 0.625
Br 0.339 0.411 0.957
Br 0.190 0.685 0.951
Br 0.265 0.856 0.775
Br 0.436 0.577 0.792
Br 0.832 0.993 0.930
Br 0.889 0.008 0.390
Br 0.032 0.584 0.707
Br 0.928 0.316 0.476
Br 0.448 0.676 0.180
Br 0.524 0.871 0.028
Br 0.442 0.127 0.538
Br 0.537 0.306 0.360
Br 0.278 0.401 0.511
Br 0.174 0.126 0.296
Br 0.673 0.403 0.618
Br 0.529 0.686 0.622
Br 0.615 0.867 0.440
Br 0.762 0.583 0.460
Br 0.158 0.993 0.595
Br 0.219 0.003 0.050
Br 0.107 0.677 0.513
Br 0.269 0.314 0.141
Br 0.783 0.677 0.841
Br 0.866 0.859 0.688
La has 7 or 8 Br at 2.92–3.40 Å; Ce has 8 Br at 2.91–3.36 Å; Zn has 4 Br at 2.35–2.54 Å; Pb has 6 to 8 Br at 2.87–3.41 Å (uncounted ones from 3.47).
By those neighbours, the La polyhedra share corners and edges with one another and form isolated groups; no two Ce share an anion; the Zn polyhedra share corners with one another and form isolated groups; the Pb polyhedra share corners and edges with one another and form sheets. All the bonds between cations and anions together form a three-dimensional network.
Volume 30.11 Å³/atom. Energy +6.0 meV/atom above DFT's lowest, where the learned potential had +8.5 above its own lowest of these.
On the final k-mesh, 2×1×1, the largest force is 0.032 eV/Å.
The gap is 1.10 eV, and direct.
The valence top lies at k = (0.500, 0.000, 0.000) in the calculated cell's axes in the up spin, and is 99% Ce f, 2-fold degenerate or nearly so. Its inverse masses along x, y and z, as a mean over those bands, are 0.01, 0.01 and 0.00 per electron mass.
The conduction bottom lies at k = (0.500, 0.000, 0.000) in the calculated cell's axes in the up spin, and is 98% Ce f, 2-fold degenerate or nearly so. Its inverse masses along x, y and z, as a mean over those bands, are 0.02, 0.02 and 0.02 per electron mass.
The net moment's size is 2.00 μB for the 60 atoms, with Ce 0.92 in the atoms' spheres.
The relaxation and the bands in r²SCAN+rVV10 took 19897 s on 60 CPU cores (Intel(R) Xeon(R) Processor), not counting earlier runs of it.

F1-SQS, a special quasirandom structure of polymorph F1, has 60 atoms in the cell that was calculated.
Relaxed:
P1; a 10.449, b 12.202, c 15.766, α 112.3, β 101.3, γ 91.1
La 0.900 0.849 0.500
La 0.373 0.831 0.511
La 0.332 0.169 0.801
La 0.673 0.159 0.460
Ce 0.559 0.851 0.836
Ce 0.042 0.835 0.857
Zn 0.807 0.493 0.294
Zn 0.307 0.538 0.205
Zn 0.130 0.498 0.966
Zn 0.633 0.538 0.876
Zn 0.472 0.491 0.628
Zn 0.967 0.539 0.546
Pb 0.228 0.853 0.169
Pb 0.496 0.180 0.175
Pb 0.168 0.176 0.489
Pb 0.829 0.189 0.841
Pb 0.721 0.832 0.167
Pb 0.000 0.176 0.141
Br 0.768 0.119 0.204
Br 0.865 0.313 0.036
Br 0.611 0.407 0.182
Br 0.513 0.115 0.951
Br 0.008 0.409 0.297
Br 0.861 0.690 0.292
Br 0.946 0.856 0.094
Br 0.094 0.583 0.126
Br 0.510 0.992 0.274
Br 0.536 0.996 0.710
Br 0.702 0.578 0.036
Br 0.583 0.318 0.807
Br 0.366 0.586 0.373
Br 0.191 0.855 0.358
Br 0.099 0.112 0.864
Br 0.210 0.307 0.699
Br 0.941 0.410 0.843
Br 0.845 0.112 0.618
Br 0.331 0.404 0.956
Br 0.189 0.685 0.949
Br 0.274 0.857 0.777
Br 0.430 0.585 0.790
Br 0.825 0.987 0.925
Br 0.885 0.001 0.383
Br 0.037 0.588 0.709
Br 0.926 0.320 0.481
Br 0.443 0.675 0.178
Br 0.526 0.851 0.013
Br 0.441 0.109 0.532
Br 0.545 0.315 0.375
Br 0.277 0.411 0.512
Br 0.191 0.122 0.290
Br 0.670 0.400 0.624
Br 0.525 0.691 0.623
Br 0.614 0.854 0.443
Br 0.768 0.587 0.461
Br 0.172 0.991 0.604
Br 0.211 0.997 0.037
Br 0.112 0.680 0.513
Br 0.261 0.323 0.145
Br 0.770 0.678 0.838
Br 0.874 0.850 0.685
La has 7 or 8 Br at 2.88–3.33 Å; Ce has 8 Br at 2.87–3.38 Å; Zn has 4 Br at 2.33–2.57 Å; Pb has 6 to 8 Br at 2.80–3.42 Å (uncounted ones from 3.48).
By those neighbours, the La polyhedra share corners and edges with one another and form chains; the Ce polyhedra share corners and edges with one another and form chains; the Zn polyhedra share corners with one another and form isolated groups; the Pb polyhedra share corners and edges with one another and form chains. All the bonds between cations and anions together form a three-dimensional network.
Volume 30.24 Å³/atom. Energy +16.0 meV/atom above DFT's lowest, where the learned potential had +14.8 above its own lowest of these.
On the final k-mesh, 3×2×2, the largest force is 0.076 eV/Å.
The gap is 0.39 eV, and direct to within 0.005 eV.
The valence top lies at k = (0.333, 0.000, 0.000) in the calculated cell's axes in the up spin, and is 99% Ce f. Its inverse masses along x, y and z are 0.02, 0.03 and 0.01 per electron mass.
The conduction bottom lies at k = (0.000, 0.500, 0.000) in the calculated cell's axes in the up spin, and is 98% Ce f. Its inverse masses along x, y and z are 0.02, 0.01 and 0.00 per electron mass.
The net moment's size is 2.00 μB for the 60 atoms, with Ce 0.90 to 0.93 in the atoms' spheres.
The relaxation and the bands in r²SCAN+rVV10 took 10516 s on 60 CPU cores (Intel(R) Xeon(R) Processor), not counting earlier runs of it.

F2-167, an ordering of polymorph F2, has 60 atoms in the cell that was calculated.
Its relaxation, from the learned potential's structure, with the volume in Å³/atom, the pressure in GPa, the largest force in eV/Å and the energy in meV/atom above the last step's:
29.257 +0.42 0.913 +25.49
28.715 +0.91 0.915 +26.20
29.308 +0.35 0.682 +14.09
29.401 +0.29 0.447 +6.61
29.401 +0.33 0.452 +9.08
29.925 -0.08 0.429 +6.60
30.109 -0.20 0.355 +4.85
30.580 -0.56 0.413 +3.82
30.705 -0.62 0.223 +3.37
30.873 -0.67 0.214 +3.58
31.021 -0.75 0.208 +3.82
31.136 -0.81 0.160 +3.89
31.172 -0.77 0.285 +3.93
31.093 -0.72 0.357 +4.05
31.024 -0.71 0.161 +3.08
31.024 -0.82 0.129 +3.19
30.491 -0.45 0.147 +1.21
29.998 -0.15 0.047 +0.15
29.794 -0.02 0.029 0.00
Relaxed:
P1; a 12.362, b 12.875, c 12.892, α 90.4, β 110.5, γ 110.0
La 0.994 0.518 0.807
La 0.988 0.015 0.306
La 0.986 0.012 0.973
La 0.982 0.008 0.637
Ce 0.990 0.505 0.142
Ce 0.417 0.645 0.113
Zn 0.627 0.947 0.753
Zn 0.659 0.401 0.874
Zn 0.629 0.456 0.585
Zn 0.639 0.452 0.243
Zn 0.630 0.950 0.418
Zn 0.629 0.955 0.083
Pb 0.990 0.500 0.474
Pb 0.407 0.149 0.284
Pb 0.394 0.138 0.949
Pb 0.386 0.133 0.613
Pb 0.399 0.634 0.780
Pb 0.388 0.633 0.447
Br 0.833 0.582 0.925
Br 0.698 0.336 0.378
Br 0.237 0.983 0.723
Br 0.575 0.088 0.497
Br 0.428 0.827 0.618
Br 0.980 0.344 0.298
Br 0.146 0.176 0.193
Br 0.829 0.582 0.593
Br 0.715 0.332 0.048
Br 0.242 0.990 0.389
Br 0.581 0.594 0.672
Br 0.435 0.332 0.791
Br 0.975 0.349 0.964
Br 0.143 0.173 0.858
Br 0.827 0.081 0.755
Br 0.704 0.334 0.717
Br 0.246 0.482 0.561
Br 0.572 0.084 0.834
Br 0.429 0.333 0.456
Br 0.972 0.346 0.642
Br 0.145 0.174 0.530
Br 0.831 0.085 0.421
Br 0.707 0.839 0.888
Br 0.252 0.488 0.217
Br 0.569 0.595 0.008
Br 0.431 0.331 0.116
Br 0.971 0.848 0.802
Br 0.152 0.675 0.703
Br 0.831 0.086 0.088
Br 0.708 0.837 0.548
Br 0.247 0.488 0.900
Br 0.578 0.093 0.165
Br 0.432 0.826 0.281
Br 0.971 0.850 0.463
Br 0.152 0.672 0.352
Br 0.834 0.583 0.243
Br 0.703 0.840 0.215
Br 0.242 0.989 0.060
Br 0.580 0.592 0.323
Br 0.425 0.827 0.958
Br 0.972 0.851 0.135
Br 0.154 0.673 0.032
La has 8 Br at 2.94–3.32 Å; Ce has 8 Br at 2.90–3.34 Å; Zn has 4 Br at 2.37–2.50 Å; Pb has 7 or 8 Br at 2.92–3.57 Å (uncounted ones from 3.64).
By those neighbours, the La polyhedra share faces with one another and form isolated groups and chains; the Ce polyhedra share edges with one another and form isolated groups; the Zn polyhedra share corners with one another and form isolated groups; the Pb polyhedra share corners, edges and faces with one another and form chains. All the bonds between cations and anions together form a three-dimensional network.

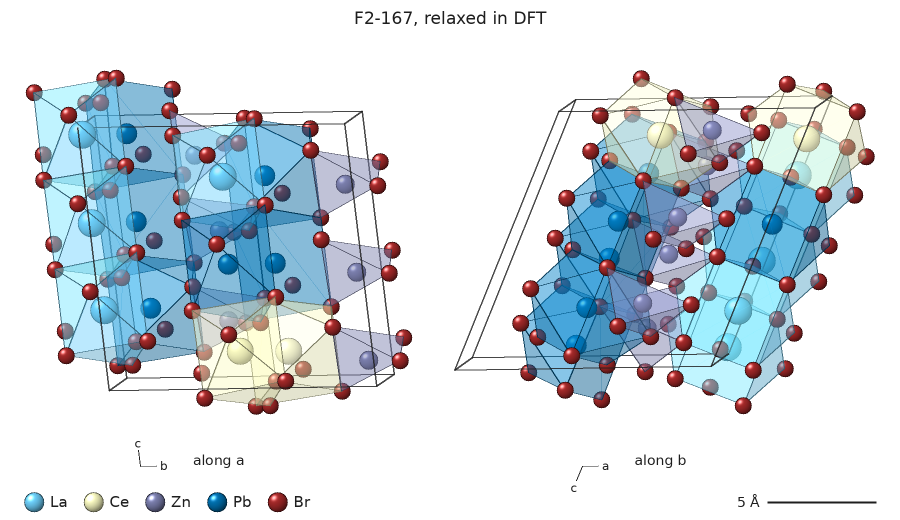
F2-167, relaxed in DFT, seen along a (left) and along b (right), with its conventional cell outlined. Polyhedra are drawn round La, Ce, Zn and Pb.

Volume 29.79 Å³/atom. Energy +1.1 meV/atom above DFT's lowest, where the learned potential had +4.4 above its own lowest of these.
On the final k-mesh, 2×2×2, the largest force is 0.053 eV/Å.
The gap is 0.91 eV, and direct.
The valence top lies at k = (0.500, 0.500, 0.500) in the calculated cell's axes in the up spin, and is 99% Ce f. Its inverse masses along x, y and z are 0.00, 0.00 and 0.00 per electron mass.
The conduction bottom lies at k = (0.500, 0.500, 0.500) in the calculated cell's axes in the up spin, and is 99% Ce f. Its inverse masses along x, y and z are 0.01, 0.00 and 0.01 per electron mass.
The net moment's size is 2.00 μB for the 60 atoms, with Ce 0.91 in the atoms' spheres.
The relaxation and the bands in r²SCAN+rVV10 took 17517 s on 60 CPU cores (Intel(R) Xeon(R) Processor), not counting earlier runs of it.
The density of states per eV and atom, smeared by 0.1 eV, against the energy in eV from the valence top. An orbital's share counts only what lies in the atoms' spheres. Energies with no states are left out. Columns: total, Zn s, Zn d, Br p, La d, La f, Pb p, Ce f, up, down.
-8.0: 0.08 0.00 0.00 0.00 0.00 0.00 0.00 0.00 0.04 0.04
-7.6: 0.01 0.00 0.01 0.00 0.00 0.00 0.00 0.00 0.01 0.01
-7.4: 0.66 0.00 0.59 0.03 0.00 0.00 0.00 0.00 0.33 0.33
-7.2: 2.62 0.00 2.40 0.07 0.00 0.00 0.00 0.00 1.31 1.31
-7.0: 1.50 0.00 1.39 0.03 0.00 0.00 0.00 0.00 0.75 0.75
-6.8: 0.19 0.00 0.18 0.00 0.00 0.00 0.00 0.00 0.10 0.10
-6.0: 0.01 0.00 0.00 0.00 0.00 0.00 0.00 0.00 0.00 0.00
-5.8: 0.28 0.05 0.01 0.10 0.00 0.00 0.00 0.00 0.14 0.14
-5.6: 0.50 0.08 0.01 0.18 0.00 0.00 0.00 0.00 0.25 0.25
-5.4: 0.20 0.03 0.00 0.07 0.00 0.00 0.00 0.00 0.10 0.10
-5.2: 0.01 0.00 0.00 0.00 0.00 0.00 0.00 0.00 0.01 0.01
-4.8: 0.19 0.00 0.00 0.08 0.00 0.00 0.00 0.00 0.10 0.09
-4.6: 0.71 0.00 0.01 0.31 0.00 0.00 0.01 0.00 0.35 0.35
-4.4: 0.87 0.00 0.01 0.39 0.01 0.00 0.02 0.00 0.44 0.43
-4.2: 0.99 0.00 0.02 0.45 0.01 0.00 0.02 0.00 0.50 0.50
-4.0: 1.07 0.00 0.02 0.49 0.01 0.00 0.02 0.00 0.54 0.53
-3.8: 0.94 0.00 0.01 0.45 0.01 0.00 0.01 0.00 0.47 0.47
-3.6: 0.99 0.00 0.01 0.48 0.01 0.00 0.01 0.00 0.49 0.49
-3.4: 1.20 0.00 0.02 0.61 0.01 0.00 0.01 0.00 0.60 0.60
-3.2: 1.23 0.00 0.02 0.64 0.01 0.00 0.01 0.00 0.61 0.61
-3.0: 1.33 0.00 0.02 0.71 0.01 0.00 0.01 0.00 0.67 0.67
-2.8: 1.46 0.00 0.02 0.80 0.01 0.00 0.01 0.00 0.73 0.73
-2.6: 1.61 0.00 0.02 0.91 0.01 0.00 0.01 0.00 0.80 0.80
-2.4: 1.54 0.00 0.02 0.90 0.01 0.00 0.01 0.00 0.77 0.77
-2.2: 1.45 0.00 0.02 0.86 0.01 0.00 0.01 0.00 0.72 0.73
-2.0: 1.40 0.00 0.02 0.85 0.00 0.00 0.00 0.00 0.70 0.70
-1.8: 1.38 0.00 0.02 0.84 0.00 0.00 0.00 0.00 0.69 0.69
-1.6: 1.18 0.00 0.01 0.73 0.00 0.00 0.00 0.00 0.59 0.59
-1.4: 0.43 0.00 0.00 0.27 0.00 0.00 0.00 0.00 0.21 0.21
-1.2: 0.04 0.00 0.00 0.02 0.00 0.00 0.00 0.00 0.02 0.02
-0.2: 0.07 0.00 0.00 0.00 0.00 0.00 0.00 0.07 0.07 0.00
0.0: 0.08 0.00 0.00 0.00 0.00 0.00 0.00 0.08 0.08 0.00
0.2: 0.01 0.00 0.00 0.00 0.00 0.00 0.00 0.01 0.01 0.00
0.8: 0.09 0.00 0.00 0.00 0.00 0.00 0.00 0.08 0.09 0.00
1.0: 0.24 0.00 0.00 0.00 0.00 0.00 0.00 0.23 0.24 0.00
1.2: 0.16 0.00 0.00 0.00 0.00 0.00 0.00 0.15 0.16 0.00
1.4: 0.01 0.00 0.00 0.00 0.00 0.00 0.00 0.01 0.01 0.00
1.6: 0.19 0.00 0.00 0.00 0.00 0.00 0.00 0.17 0.13 0.06
1.8: 0.72 0.00 0.00 0.01 0.00 0.00 0.00 0.67 0.26 0.46
2.0: 0.78 0.00 0.00 0.01 0.01 0.18 0.01 0.50 0.22 0.56
2.2: 2.01 0.01 0.00 0.02 0.03 1.63 0.03 0.06 0.98 1.03
2.4: 2.44 0.01 0.00 0.03 0.03 2.05 0.05 0.01 1.22 1.22
2.6: 0.72 0.02 0.00 0.05 0.02 0.29 0.08 0.01 0.36 0.36
2.8: 0.75 0.03 0.00 0.07 0.05 0.07 0.11 0.07 0.34 0.40
3.0: 0.77 0.02 0.00 0.08 0.05 0.04 0.13 0.06 0.36 0.41
3.2: 0.69 0.02 0.00 0.08 0.06 0.02 0.12 0.02 0.34 0.35

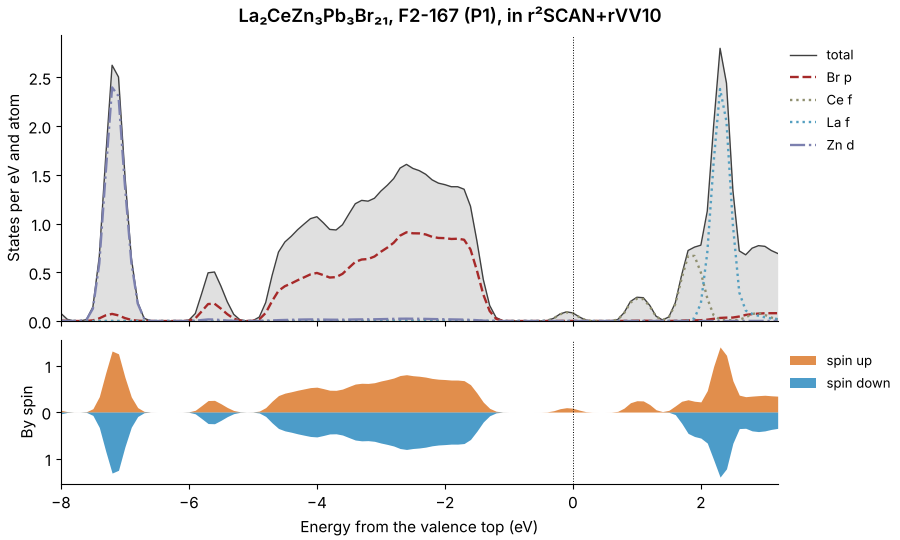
Density of states of F2-167, smeared by 0.1 eV. The gap on the k-mesh is 0.91 eV. The valence top has most weight on Ce f, and the conduction bottom on Ce f. No bands along a path were calculated for this cell of 60 atoms.
